# Piezoelectricity, polarisation and second harmonics: Ba4SnW3O14, polymorph S1

The nominal charges in Ba4SnW3O14 are Ba +2, Sn +2, W +6 and O -2.

## Strained cells

The point group m has no inversion centre, so a strain can polarise the crystal. The relaxed cell was strained in each of the six ways, in both senses, with the atoms held at their fractional places. Each cell gave its polarisation as a Berry phase, its stress and its forces, in r²SCAN+rVV10 in our DFT code, on a mesh of 4×4×4 k-points. Shears are engineering strains, and a positive stress is a tension. The phases are along the cell's three vectors, in cycles, and only their changes mean anything. For each cell our DFT code printed the axis, the mesh, and the electronic, ionic and total phases, and returned the stress in GPa, as xx, yy, zz, yz, xz and xy, and the forces in eV/Å:

```
strain xx +1%
b1 4×4×4 -0.74128179 102.25157018 101.51028840
b2 4×4×4 0.85088956 82.41274004 83.26362959
b3 4×4×4 0.85088956 82.41274004 83.26362959
stress 2.7855 0.9595 0.6369 0.0000 -0.1112 0.0000
O1 0.00828 0.04897 -0.05753
O2 0.00061 -0.00236 0.00924
O3 0.00828 -0.04897 -0.05753
O4 0.00061 0.00236 0.00924
O5 -0.54006 -0.05032 0.02406
O6 -0.54006 0.05032 0.02406
O7 -0.01298 -0.02562 -0.03890
O8 0.01052 -0.01702 0.01000
O9 -0.01298 0.02562 -0.03890
O10 0.01052 0.01702 0.01000
O11 -0.15913 0.00000 -0.06000
O12 0.46959 0.00000 -0.11504
O13 0.00235 0.03563 0.04672
O14 0.00235 -0.03563 0.04672
Sn1 -0.14735 0.00000 0.07487
Ba1 0.03010 0.00000 -0.03257
Ba2 0.01298 0.00000 -0.01186
Ba3 0.00964 -0.00783 0.02289
Ba4 0.00964 0.00783 0.02289
W1 -0.17082 0.00000 0.14260
W2 0.50395 -0.07725 -0.01550
W3 0.50395 0.07725 -0.01550

strain xx -1%
b1 4×4×4 -0.73566753 102.25157018 101.51590265
b2 4×4×4 0.85734264 82.41274004 83.27008267
b3 4×4×4 0.85734264 82.41274004 83.27008267
stress -3.1008 -1.0159 -0.6682 0.0000 0.1284 0.0000
O1 -0.00635 -0.04814 0.05840
O2 0.00149 0.00381 -0.00789
O3 -0.00635 0.04814 0.05840
O4 0.00149 -0.00381 -0.00789
O5 0.59545 0.05885 -0.02841
O6 0.59545 -0.05885 -0.02841
O7 0.01325 0.02085 0.03675
O8 -0.01232 0.01787 -0.00428
O9 0.01325 -0.02085 0.03675
O10 -0.01232 -0.01787 -0.00428
O11 0.17792 0.00000 0.06760
O12 -0.52449 0.00000 0.13091
O13 -0.00174 -0.03024 -0.04488
O14 -0.00174 0.03024 -0.04488
Sn1 0.17298 0.00000 -0.08938
Ba1 -0.02739 0.00000 0.02904
Ba2 -0.01607 0.00000 0.01331
Ba3 -0.00965 0.00745 -0.02428
Ba4 -0.00965 -0.00745 -0.02428
W1 0.18349 0.00000 -0.15981
W2 -0.56333 0.09026 0.01873
W3 -0.56333 -0.09026 0.01873

strain yy +1%
b1 4×4×4 -0.74325492 102.25157018 101.50831527
b2 4×4×4 0.85516555 82.41274004 83.26790559
b3 4×4×4 0.85516555 82.41274004 83.26790559
stress 0.9459 3.0949 1.1919 0.0000 0.0069 0.0000
O1 0.07318 0.32852 -0.18146
O2 0.03136 0.12464 0.05868
O3 0.07318 -0.32852 -0.18146
O4 0.03136 -0.12464 0.05868
O5 -0.07778 0.00650 0.00959
O6 -0.07778 -0.00650 0.00959
O7 0.01860 -0.26638 -0.15767
O8 0.01546 -0.05729 0.00233
O9 0.01860 0.26638 -0.15767
O10 0.01546 0.05729 0.00233
O11 -0.02787 0.00000 0.01732
O12 0.07304 0.00000 0.00923
O13 -0.00339 0.34680 0.20026
O14 -0.00339 -0.34680 0.20026
Sn1 -0.00347 0.00000 0.09315
Ba1 -0.00224 0.00000 -0.00689
Ba2 -0.01125 0.00000 0.01154
Ba3 0.01357 -0.00159 -0.00325
Ba4 0.01357 0.00159 -0.00325
W1 -0.01173 0.00000 -0.28095
W2 -0.07924 0.04370 0.14980
W3 -0.07924 -0.04370 0.14980

strain yy -1%
b1 4×4×4 -0.73387559 102.25157018 101.51769459
b2 4×4×4 0.85276655 82.41274004 83.26550659
b3 4×4×4 0.85276655 82.41274004 83.26550659
stress -1.0297 -3.2762 -1.2993 0.0000 -0.0076 0.0000
O1 -0.07788 -0.34550 0.19449
O2 -0.03151 -0.13123 -0.06071
O3 -0.07788 0.34550 0.19449
O4 -0.03151 0.13123 -0.06071
O5 0.08359 -0.00812 -0.00956
O6 0.08359 0.00812 -0.00956
O7 -0.02003 0.27355 0.16497
O8 -0.01775 0.05493 0.00381
O9 -0.02003 -0.27355 0.16497
O10 -0.01775 -0.05493 0.00381
O11 0.02688 0.00000 -0.02227
O12 -0.07790 0.00000 -0.00854
O13 0.00371 -0.36086 -0.21195
O14 0.00371 0.36086 -0.21195
Sn1 0.01016 0.00000 -0.11260
Ba1 0.00680 0.00000 0.00669
Ba2 0.01025 0.00000 -0.00837
Ba3 -0.01360 0.00126 0.00125
Ba4 -0.01360 -0.00126 0.00125
W1 0.01052 0.00000 0.30504
W2 0.08012 -0.04103 -0.16228
W3 0.08012 0.04103 -0.16228

strain zz +1%
b1 4×4×4 -0.73711683 102.25157018 101.51445336
b2 4×4×4 0.85690653 82.41274004 83.26964657
b3 4×4×4 0.85690653 82.41274004 83.26964657
stress 0.6244 1.1926 2.9488 0.0000 -0.1085 0.0000
O1 0.06729 0.15255 -0.24074
O2 0.02586 0.06297 0.08097
O3 0.06729 -0.15255 -0.24074
O4 0.02586 -0.06297 0.08097
O5 -0.05366 -0.00008 0.01756
O6 -0.05366 0.00008 0.01756
O7 0.01443 -0.17421 -0.31995
O8 0.03092 -0.01454 0.11723
O9 0.01443 0.17421 -0.31995
O10 0.03092 0.01454 0.11723
O11 -0.06561 0.00000 0.00832
O12 0.08779 0.00000 -0.02979
O13 -0.01406 0.16900 0.25326
O14 -0.01406 -0.16900 0.25326
Sn1 -0.01326 0.00000 0.19005
Ba1 0.00644 0.00000 0.07838
Ba2 0.00010 0.00000 -0.06210
Ba3 -0.00070 0.01837 -0.01708
Ba4 -0.00070 -0.01837 -0.01708
W1 0.04258 0.00000 -0.18895
W2 -0.09910 0.08494 0.11078
W3 -0.09910 -0.08494 0.11078

strain zz -1%
b1 4×4×4 -0.74006808 102.25157018 101.51150211
b2 4×4×4 0.85103242 82.41274004 83.26377246
b3 4×4×4 0.85103242 82.41274004 83.26377246
stress -0.6807 -1.2983 -3.1349 0.0000 0.1157 0.0000
O1 -0.06790 -0.16107 0.24564
O2 -0.02476 -0.06282 -0.07783
O3 -0.06790 0.16107 0.24564
O4 -0.02476 0.06282 -0.07783
O5 0.05941 0.00185 -0.01318
O6 0.05941 -0.00185 -0.01318
O7 -0.01647 0.18484 0.33004
O8 -0.03591 0.01919 -0.12483
O9 -0.01647 -0.18484 0.33004
O10 -0.03591 -0.01919 -0.12483
O11 0.06429 0.00000 -0.02035
O12 -0.09291 0.00000 0.02534
O13 0.01437 -0.17623 -0.25619
O14 0.01437 0.17623 -0.25619
Sn1 0.02121 0.00000 -0.19991
Ba1 -0.00222 0.00000 -0.08819
Ba2 -0.00222 0.00000 0.07106
Ba3 0.00090 -0.02039 0.02062
Ba4 0.00090 0.02039 0.02062
W1 -0.04595 0.00000 0.19867
W2 0.09928 -0.08286 -0.11759
W3 0.09928 0.08286 -0.11759

strain yz +2%
b1 4×4×4 -0.73860365 102.25157018 101.51296653
b2 4×4×4 0.85962561 82.41274004 83.27236565
b3 4×4×4 0.84832340 82.41274004 83.26106344
stress -0.0297 -0.1479 -0.1208 2.3358 0.0019 0.0248
O1 -0.15611 -0.38131 0.33548
O2 0.04234 0.09043 0.08523
O3 0.14061 -0.33863 -0.30498
O4 -0.04786 0.10385 -0.08939
O5 0.01193 0.01542 -0.01511
O6 -0.00556 0.01521 0.01656
O7 0.04735 -0.31224 -0.29797
O8 -0.04400 0.01702 -0.08090
O9 -0.05507 -0.35063 0.33130
O10 0.03601 0.01862 0.07782
O11 0.00128 0.02230 -0.00188
O12 -0.00357 0.00392 -0.00015
O13 -0.01777 0.37783 0.34309
O14 0.02005 0.42335 -0.37468
Sn1 0.00265 0.24388 -0.01773
Ba1 0.00014 -0.06026 -0.00532
Ba2 -0.00063 0.01909 0.00169
Ba3 -0.00827 0.00297 0.02580
Ba4 0.00886 0.00490 -0.02149
W1 -0.00485 -0.52157 0.01484
W2 0.12404 0.29451 0.07173
W3 -0.09157 0.31135 -0.09397

strain yz -2%
b1 4×4×4 -0.73860366 102.25157018 101.51296653
b2 4×4×4 0.84832340 82.41274004 83.26106344
b3 4×4×4 0.85962561 82.41274004 83.27236565
stress -0.0297 -0.1479 -0.1208 -2.3358 0.0019 -0.0248
O1 0.14061 0.33863 -0.30498
O2 -0.04786 -0.10385 -0.08939
O3 -0.15611 0.38131 0.33548
O4 0.04234 -0.09043 0.08523
O5 -0.00556 -0.01521 0.01656
O6 0.01193 -0.01542 -0.01511
O7 -0.05507 0.35063 0.33130
O8 0.03601 -0.01862 0.07782
O9 0.04735 0.31224 -0.29797
O10 -0.04400 -0.01702 -0.08090
O11 0.00128 -0.02230 -0.00188
O12 -0.00357 -0.00392 -0.00015
O13 0.02005 -0.42335 -0.37468
O14 -0.01777 -0.37783 0.34309
Sn1 0.00265 -0.24388 -0.01773
Ba1 0.00014 0.06026 -0.00532
Ba2 -0.00063 -0.01909 0.00169
Ba3 0.00886 -0.00490 -0.02149
Ba4 -0.00827 -0.00297 0.02580
W1 -0.00485 0.52157 0.01484
W2 -0.09157 -0.31135 -0.09397
W3 0.12404 -0.29451 0.07173

strain xz +2%
b1 4×4×4 -0.73138542 102.25157018 101.52018476
b2 4×4×4 0.84797890 82.41274004 83.26071894
b3 4×4×4 0.84797890 82.41274004 83.26071894
stress -0.2755 -0.0024 -0.2353 0.0000 1.2116 0.0000
O1 -0.11759 -0.13523 0.10801
O2 0.00408 0.01251 0.02702
O3 -0.11759 0.13523 0.10801
O4 0.00408 -0.01251 0.02702
O5 0.03313 0.00917 -0.07882
O6 0.03313 -0.00917 -0.07882
O7 -0.07601 0.00919 -0.01952
O8 0.03157 -0.00800 0.03470
O9 -0.07601 -0.00919 -0.01952
O10 0.03157 0.00800 0.03470
O11 0.00720 0.00000 -0.09771
O12 -0.08123 0.00000 0.15849
O13 0.08589 -0.01234 -0.01638
O14 0.08589 0.01234 -0.01638
Sn1 0.07131 0.00000 -0.02802
Ba1 -0.02120 0.00000 -0.00068
Ba2 0.00699 0.00000 -0.01409
Ba3 0.02297 0.01718 -0.00739
Ba4 0.02297 -0.01718 -0.00739
W1 0.10091 0.00000 0.05922
W2 -0.02602 0.11606 -0.08625
W3 -0.02602 -0.11606 -0.08625

strain xz -2%
b1 4×4×4 -0.74579662 102.25157018 101.50577356
b2 4×4×4 0.86011478 82.41274004 83.27285482
b3 4×4×4 0.86011478 82.41274004 83.27285482
stress 0.2021 -0.0312 0.2128 0.0000 -1.2181 0.0000
O1 0.11964 0.13198 -0.10837
O2 -0.00324 -0.00877 -0.02442
O3 0.11964 -0.13198 -0.10837
O4 -0.00324 0.00877 -0.02442
O5 -0.03156 -0.00628 0.07964
O6 -0.03156 0.00628 0.07964
O7 0.07376 -0.01265 0.01531
O8 -0.03459 0.01061 -0.02895
O9 0.07376 0.01265 0.01531
O10 -0.03459 -0.01061 -0.02895
O11 -0.00422 0.00000 0.09518
O12 0.06682 0.00000 -0.15547
O13 -0.08524 0.01646 0.02280
O14 -0.08524 -0.01646 0.02280
Sn1 -0.06112 0.00000 0.01237
Ba1 0.02154 0.00000 0.00074
Ba2 -0.00720 0.00000 0.02617
Ba3 -0.02214 -0.01821 -0.00090
Ba4 -0.02214 0.01821 -0.00090
W1 -0.09680 0.00000 -0.07014
W2 0.02385 -0.10545 0.09044
W3 0.02385 0.10545 0.09044

strain xy +2%
b1 4×4×4 -0.73862790 102.25157018 101.51294228
b2 4×4×4 0.84953576 82.41274004 83.26227580
b3 4×4×4 0.85846362 82.41274004 83.27120366
stress -0.0484 -0.0485 -0.0098 0.0248 -0.0019 1.9391
O1 0.09590 0.11095 -0.13139
O2 -0.02870 0.01650 0.02108
O3 -0.08906 0.11049 0.14009
O4 0.02897 0.01171 -0.01708
O5 -0.10300 -0.08020 0.00315
O6 0.10271 -0.08357 -0.00098
O7 -0.04703 -0.01470 0.00285
O8 -0.02714 -0.00588 0.01834
O9 0.04351 -0.00593 -0.00179
O10 0.02614 -0.00523 -0.01361
O11 0.00058 -0.09949 -0.00398
O12 -0.00091 0.14778 -0.00184
O13 0.03860 0.00106 -0.01406
O14 -0.03844 -0.01141 0.01344
Sn1 0.00199 0.01069 -0.00171
Ba1 0.00045 -0.00887 -0.00175
Ba2 -0.00353 -0.00105 -0.00213
Ba3 -0.01553 0.01707 0.01787
Ba4 0.01569 0.01690 -0.01772
W1 -0.00026 0.00876 0.00303
W2 -0.16425 -0.06296 0.12307
W3 0.16333 -0.07262 -0.13492

strain xy -2%
b1 4×4×4 -0.73862789 102.25157018 101.51294229
b2 4×4×4 0.85846363 82.41274004 83.27120367
b3 4×4×4 0.84953577 82.41274004 83.26227581
stress -0.0484 -0.0485 -0.0098 -0.0248 -0.0019 -1.9391
O1 -0.08906 -0.11049 0.14009
O2 0.02897 -0.01171 -0.01708
O3 0.09590 -0.11095 -0.13139
O4 -0.02870 -0.01650 0.02108
O5 0.10271 0.08357 -0.00098
O6 -0.10300 0.08020 0.00315
O7 0.04351 0.00593 -0.00179
O8 0.02614 0.00523 -0.01361
O9 -0.04703 0.01470 0.00285
O10 -0.02714 0.00588 0.01834
O11 0.00058 0.09949 -0.00398
O12 -0.00091 -0.14778 -0.00184
O13 -0.03844 0.01141 0.01344
O14 0.03860 -0.00106 -0.01406
Sn1 0.00199 -0.01069 -0.00171
Ba1 0.00045 0.00887 -0.00175
Ba2 -0.00353 0.00105 -0.00213
Ba3 0.01569 -0.01690 -0.01772
Ba4 -0.01553 -0.01707 0.01787
W1 -0.00026 -0.00876 0.00303
W2 0.16333 0.07262 -0.13492
W3 -0.16425 0.06296 0.12307
```

A change of one cycle is a polarisation of one electron's charge times that vector over the volume. For the strain xz the phases change by 0.01441, -0.01214, -0.01214 over 4%. Multiplying by the unstrained vectors, dividing by 334.65 Å³ and by the strain, and taking 1 e/Å² as 16.022 C/m² gives -0.161, 0.000, 0.118 C/m² along x, y and z. Here and below a 3×6 matrix has the polarisation along x, y and z as rows and the strains xx, yy, zz, yz, xz and xy as columns. With the atoms held, and averaged over the symmetry, the piezoelectric tensor e in C/m² is:

```
-0.101   0.098   0.104   0.000  -0.161   0.000
 0.000   0.000   0.000  -0.157   0.000   0.124
-0.092  -0.153   0.048   0.000   0.118   0.000
```

Real atoms don't stay put. The strain's forces on them, Λ, shift them by Φ⁻¹Λ, where Φ is the force constants, and the Born charges turn those shifts into a polarisation. The shifts, in Å for a strain of 1, are the following for one atom of each site, along x, y and z:

| Site | xx | yy | zz | yz | xz | xy |
| --- | --- | --- | --- | --- | --- | --- |
| O1 | -0.08 -0.39 -0.77 | -0.83 1.01 -1.08 | 0.85 -0.55 -2.28 | -0.64 -1.05 0.94 | -1.27 0.26 0.55 | 0.99 -1.52 -1.77 |
| O2 | 0.58 -0.24 0.75 | 0.64 0.48 0.14 | 0.63 -0.29 0.32 | -0.13 0.11 -0.01 | 0.88 0.19 -0.21 | 0.89 0.71 0.01 |
| O5 | -1.27 1.08 -0.61 | -0.30 1.15 -0.55 | 0.10 0.06 -0.55 | 0.18 -0.57 -0.47 | -0.37 0.52 -0.39 | 0.75 -0.45 0.93 |
| O7 | 0.49 -0.85 0.13 | 0.49 -1.49 -0.07 | -0.69 -0.57 -1.74 | -0.10 -1.22 -0.20 | -0.71 0.25 -0.39 | -1.12 -0.95 -0.09 |
| O8 | -1.18 -0.82 -0.51 | -0.26 -1.06 -1.15 | -0.15 -0.58 -0.06 | -0.24 -0.11 -0.74 | -0.02 0.30 0.34 | 0.74 1.13 1.86 |
| O11 | -0.36 0.00 0.76 | 0.08 0.00 1.46 | 0.11 0.00 0.64 | 0.00 1.42 0.00 | 0.62 0.00 -1.42 | 0.00 -1.66 0.00 |
| O12 | 2.73 0.00 -0.09 | 0.71 0.00 1.68 | -0.03 0.00 1.38 | 0.00 0.75 0.00 | 0.53 0.00 1.79 | 0.00 2.73 0.00 |
| O13 | 0.87 -0.08 0.58 | 0.14 1.59 0.33 | -0.39 0.16 2.29 | 0.05 1.49 0.45 | 0.21 0.05 0.03 | -0.42 0.63 -0.15 |
| Sn1 | -4.37 0.00 0.48 | -0.30 0.00 1.17 | 0.36 0.00 2.09 | 0.00 1.34 0.00 | 1.48 0.00 -0.04 | 0.00 0.05 0.00 |
| Ba1 | 2.02 0.00 0.70 | -0.15 0.00 0.23 | -0.48 0.00 2.92 | 0.00 -0.59 0.00 | -0.73 0.00 0.17 | 0.00 0.35 0.00 |
| Ba2 | -0.23 0.00 1.02 | -0.81 0.00 1.27 | -0.44 0.00 -0.38 | 0.00 -0.65 0.00 | -0.14 0.00 -0.67 | 0.00 -1.64 0.00 |
| Ba3 | -0.54 -2.23 -0.86 | 0.23 -0.42 -0.19 | -0.13 0.44 -1.12 | 0.14 0.54 0.69 | 0.53 0.61 0.05 | 0.00 0.69 0.50 |
| W1 | 0.44 0.00 0.62 | 0.37 0.00 0.55 | -0.22 0.00 1.78 | 0.00 0.81 0.00 | 0.53 0.00 0.19 | 0.00 0.44 0.00 |
| W2 | 1.02 -0.55 -0.47 | -0.06 0.08 -0.60 | 0.12 -0.08 -1.05 | -0.20 -0.72 0.39 | -0.41 -0.04 -0.01 | -0.91 -0.37 -0.49 |

They add this to e, in C/m²:

```
-0.127  -0.135  -0.284   0.000   0.253   0.000
 0.000   0.000   0.000  -0.029   0.000  -0.175
-0.231   0.149   0.420   0.000  -0.090   0.000
```

So the whole tensor is:

```
-0.228  -0.038  -0.181   0.000   0.092   0.000
 0.000   0.000   0.000  -0.185   0.000  -0.051
-0.323  -0.004   0.468   0.000   0.028   0.000
```

Its largest entry has a size of 0.47 ± 0.01 C/m². Worked out again, it changes by 0.001 with every frequency raised by 0.15%, as the tests moved the first frozen mode, with its noise added in quadrature. With the field's response in HSE06 instead it is 0.47 C/m², which the error bar leaves out.

The same shifts lower the elastic constants by ΛᵀΦ⁻¹Λ/V, from a mean of 305.7 GPa for C₁₁, C₂₂ and C₃₃ with the atoms held to 118.4. At zero field, in GPa, they are:

```
 66.9   64.6   32.6    0.0    7.1    0.0
 64.6  159.6   34.1    0.0    5.8    0.0
 32.6   34.1  128.8    0.0  -10.6    0.0
  0.0    0.0    0.0   27.9    0.0    7.0
  7.1    5.8  -10.6    0.0   32.0    0.0
  0.0    0.0    0.0    7.0    0.0   69.5
```

The response to a stress is d = e C⁻¹, in pC/N:

```
 -5.59    1.93   -0.19    0.00    3.70    0.00
  0.00    0.00    0.00   -6.63    0.00   -0.06
-11.29    3.07    6.08    0.00    4.84    0.00
```

Over all directions, the largest longitudinal coefficient, the charge on two faces for a force across them, is 6.5 ± 0.2 pC/N, along (-0.98, -0.02, -0.22). Worked out again, it changes by 0.18 with every frequency raised by 0.15%, as the tests moved the first frozen mode, with its noise added in quadrature. With the field's response in HSE06 instead it is 6.3 pC/N, which the error bar leaves out. The strained cells' mesh, cutoff and step weren't tested, and aren't in these error bars. In Kelvin's form, which doubles the shear constants, the lowest eigenvalue of the elastic constants is 29.4 GPa.

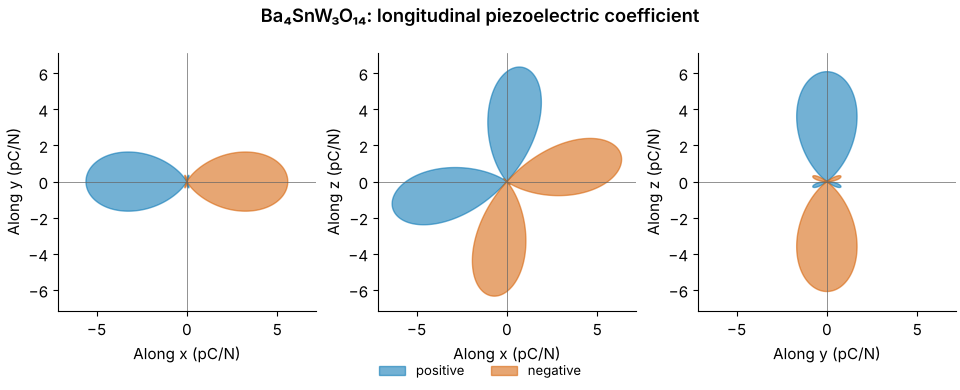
The longitudinal piezoelectric coefficient of polymorph S1 of Ba4SnW3O14 in the three Cartesian planes. The distance from the centre is its size along that direction, and the colour its sign. A plane that looks empty has almost none.

## Polarisation

The point group m is polar. A polarisation has a meaning only against a non-polar reference, and the nearest centrosymmetric arrangement that was found in this cell needs an atom to move by 0.84 Å, so none is given.

## Second harmonics

Third-order perturbation theory in r²SCAN gives the electrons' static second-order susceptibility, half of which is the second-harmonic tensor. In pm/V, with the harmonic's polarisation as rows and the pump's pairs xx, yy, zz, yz, xz and xy as columns, it returned the susceptibility:

```
13.5599  -4.4309  -2.6551   0.0000   0.2420   0.0000
 0.0000   0.0000   0.0000   0.4417   0.0000  -4.4309
 0.2420   0.4417  -3.8838   0.0000  -2.6551   0.0000
```

Halved and averaged over the symmetry, that is:

```
 6.780  -2.215  -1.328   0.000   0.121   0.000
 0.000   0.000   0.000   0.221   0.000  -2.215
 0.121   0.221  -1.942   0.000  -1.328   0.000
```

The largest static second-harmonic coefficient is d₁₁ = 6.7799 ± 0.0014 pm/V, and the root mean square for a powder is 3.02. That error bar is the program's own estimate, and leaves out the cutoff and the relaxation's tolerance, which can matter more. These are the limits at long wavelength. The indices' dispersion, which decides whether the phases can be matched, isn't included.

The error bars are numerical, and rounded up. They leave out the functional's own error, which is usually the larger, and all effects of temperature.

These are this log's own runs. The modes and the unstrained crystal's tensors are from those of the earlier logs, whose wall times name their builds.

```
Our DFT code, r²SCAN+rVV10, the stress and forces of a strained cell: 22 atoms (Cm at rest), 4×4×4 k-points, 500 eV, 7 s (median of 12 runs) on one NVIDIA H100 GPU
```

## Limits

All values are at 0 K, for a single domain.
